# Raman spectra of a single crystal: Nb5Ag3Cl28, polymorph S2

The nominal charges in Nb5Ag3Cl28 are Nb +5, Ag +1 and Cl -1.

The modes are from r²SCAN+rVV10, and the response to a field from r²SCAN, in our DFT code.

A single crystal shows a mode's Raman tensor entry by entry. With the laser polarised along i and the analyser along j, a line's area goes as the square of the entry ij, summed over a degenerate mode's partners, times (ν₀ − ν)⁴ (n + 1)/ν, as in a powder. The tensors are those calculated for the Raman spectrum, in the Cartesian axes of the relaxed cell, and are printed in its log.

The largest area is that of the mode at 25 cm⁻¹ (A) in the geometry zz, where the squared entry is 0.9307 Å⁴/amu. With that as 100, at 532 nm and 300 K, the areas are:

| cm⁻¹ | Symmetry | xx | yy | zz | yz | xz | xy |
| --- | --- | --- | --- | --- | --- | --- | --- |
| 24.6 | A | 0.0 | 19.5 | 100.0 | 22.5 | 2.2 | 0.0 |
| 25.2 | A | 0.0 | 1.6 | 62.1 | 9.7 | 1.2 | 0.1 |
| 28.9 | A | 1.0 | 2.8 | 0.6 | 1.2 | 1.4 | 1.0 |
| 31.7 | A | 0.3 | 24.4 | 29.9 | 26.4 | 0.3 | 1.2 |
| 32.8 | A | 0.1 | 0.2 | 14.1 | 9.0 | 0.0 | 0.2 |
| 36.1 | A | 0.0 | 0.3 | 10.5 | 1.2 | 0.3 | 0.2 |
| 36.5 | A | 0.4 | 4.4 | 35.6 | 18.5 | 0.2 | 0.3 |
| 39.5 | A | 0.4 | 1.2 | 6.2 | 0.3 | 0.0 | 0.2 |
| 40.6 | A | 0.8 | 0.4 | 11.7 | 1.4 | 1.0 | 0.8 |
| 43.7 | A | 3.4 | 14.9 | 12.2 | 1.5 | 0.4 | 0.1 |
| 47.4 | A | 0.0 | 0.6 | 20.2 | 1.2 | 1.3 | 0.0 |
| 49.9 | A | 0.0 | 0.1 | 13.6 | 0.2 | 0.1 | 0.1 |
| 52.2 | A | 3.8 | 2.8 | 1.6 | 0.0 | 0.6 | 0.3 |
| 53.7 | A | 9.5 | 10.2 | 13.4 | 1.5 | 2.3 | 0.3 |
| 54.7 | A | 0.1 | 2.0 | 0.3 | 0.2 | 0.5 | 0.0 |
| 55.3 | A | 1.7 | 2.1 | 0.8 | 0.7 | 0.5 | 0.0 |
| 59.1 | A | 8.2 | 1.7 | 2.7 | 1.0 | 1.3 | 0.1 |
| 59.8 | A | 0.2 | 0.0 | 5.1 | 3.0 | 0.0 | 0.4 |
| 62.4 | A | 1.6 | 0.4 | 2.8 | 0.0 | 0.4 | 0.0 |
| 63.9 | A | 0.7 | 0.2 | 8.5 | 0.3 | 1.0 | 0.0 |
| 69.2 | A | 0.1 | 6.7 | 5.6 | 0.7 | 3.6 | 1.1 |
| 70.2 | A | 0.4 | 0.3 | 0.0 | 0.2 | 0.9 | 0.2 |
| 70.9 | A | 0.7 | 1.1 | 1.4 | 0.8 | 2.1 | 0.8 |
| 73.2 | A | 0.6 | 1.5 | 0.6 | 0.0 | 0.2 | 0.5 |
| 76.3 | A | 0.3 | 0.0 | 0.1 | 0.1 | 0.1 | 0.1 |
| 77.4 | A | 0.1 | 0.6 | 0.0 | 0.0 | 0.1 | 0.0 |
| 80.0 | A | 6.6 | 0.9 | 2.0 | 0.3 | 0.2 | 0.2 |
| 80.7 | A | 0.1 | 1.0 | 0.9 | 0.3 | 0.5 | 0.0 |
| 83.2 | A | 0.7 | 0.3 | 0.3 | 0.1 | 0.0 | 0.0 |
| 85.3 | A | 0.1 | 1.5 | 1.6 | 0.4 | 0.6 | 0.1 |
| 89.4 | A | 0.6 | 1.4 | 0.0 | 0.3 | 0.1 | 0.7 |
| 90.6 | A | 1.0 | 0.0 | 0.0 | 0.4 | 0.0 | 0.5 |
| 93.5 | A | 0.4 | 2.2 | 0.1 | 0.7 | 0.1 | 0.2 |
| 98.7 | A | 0.8 | 7.6 | 1.3 | 0.7 | 1.0 | 0.3 |
| 102.0 | A | 0.1 | 4.3 | 6.0 | 0.0 | 0.2 | 0.1 |
| 103.8 | A | 0.7 | 1.5 | 3.3 | 1.8 | 0.0 | 1.2 |
| 106.7 | A | 1.1 | 6.0 | 0.3 | 0.2 | 3.6 | 2.5 |
| 110.4 | A | 0.4 | 0.1 | 0.0 | 0.0 | 0.0 | 0.5 |
| 113.3 | A | 0.4 | 1.3 | 2.2 | 3.8 | 0.3 | 0.1 |
| 115.3 | A | 2.0 | 0.4 | 0.7 | 5.5 | 0.9 | 0.0 |
| 118.6 | A | 1.2 | 2.5 | 0.2 | 9.9 | 0.2 | 0.0 |
| 122.0 | A | 2.8 | 15.5 | 3.1 | 5.0 | 0.0 | 1.3 |
| 124.1 | A | 1.8 | 0.2 | 0.1 | 0.0 | 0.1 | 0.1 |
| 125.0 | A | 0.2 | 0.0 | 1.7 | 1.3 | 0.4 | 0.5 |
| 130.4 | A | 2.7 | 0.0 | 0.2 | 0.4 | 0.0 | 0.2 |
| 131.9 | A | 2.3 | 0.5 | 6.4 | 4.2 | 0.0 | 1.0 |
| 133.8 | A | 1.3 | 1.0 | 8.1 | 4.9 | 0.0 | 0.1 |
| 136.7 | A | 0.0 | 0.4 | 1.7 | 6.4 | 2.0 | 0.1 |
| 143.4 | A | 0.1 | 0.0 | 0.5 | 0.2 | 0.0 | 0.0 |
| 149.2 | A | 0.0 | 0.0 | 0.0 | 0.0 | 0.0 | 0.1 |
| 153.1 | A | 0.0 | 6.1 | 1.5 | 0.1 | 0.0 | 0.4 |
| 155.1 | A | 0.2 | 0.1 | 0.6 | 0.0 | 1.6 | 0.1 |
| 158.7 | A | 2.6 | 3.3 | 5.5 | 3.5 | 0.0 | 1.1 |
| 159.4 | A | 0.5 | 0.5 | 0.1 | 2.0 | 1.9 | 0.6 |
| 160.9 | A | 0.1 | 1.0 | 0.8 | 5.0 | 2.3 | 1.8 |
| 162.6 | A | 1.4 | 0.8 | 0.1 | 0.0 | 0.3 | 0.4 |
| 164.5 | A | 6.0 | 0.0 | 4.8 | 0.9 | 2.5 | 0.1 |
| 166.1 | A | 0.0 | 0.7 | 0.3 | 2.0 | 0.8 | 1.6 |
| 167.6 | A | 2.1 | 0.2 | 0.1 | 2.8 | 1.9 | 1.9 |
| 168.5 | A | 3.3 | 0.0 | 4.5 | 1.0 | 3.9 | 0.5 |
| 170.2 | A | 3.5 | 7.5 | 2.5 | 1.3 | 0.7 | 3.2 |
| 172.7 | A | 0.0 | 0.6 | 0.3 | 0.2 | 0.2 | 0.1 |
| 176.2 | A | 9.1 | 0.0 | 0.2 | 0.9 | 1.0 | 0.3 |
| 179.1 | A | 1.1 | 0.0 | 2.0 | 2.6 | 0.1 | 0.5 |
| 184.0 | A | 0.0 | 21.6 | 0.0 | 0.5 | 0.2 | 0.0 |
| 189.6 | A | 1.2 | 4.3 | 0.2 | 0.0 | 5.0 | 0.2 |
| 191.5 | A | 16.2 | 5.6 | 13.0 | 1.6 | 2.5 | 0.6 |
| 193.4 | A | 11.6 | 18.1 | 24.3 | 15.8 | 0.1 | 0.2 |
| 194.0 | A | 0.6 | 0.3 | 23.5 | 19.6 | 3.5 | 0.5 |
| 196.9 | A | 0.0 | 0.1 | 0.6 | 0.1 | 0.3 | 0.0 |
| 199.6 | A | 0.5 | 1.2 | 0.0 | 0.0 | 2.2 | 0.4 |
| 206.4 | A | 0.6 | 1.0 | 0.4 | 0.4 | 15.3 | 2.7 |
| 210.7 | A | 9.9 | 22.2 | 1.2 | 1.0 | 2.4 | 0.1 |
| 213.0 | A | 1.5 | 7.7 | 0.1 | 0.0 | 0.6 | 0.0 |
| 214.8 | A | 23.1 | 66.4 | 1.2 | 0.2 | 0.1 | 0.3 |
| 220.7 | A | 0.2 | 1.7 | 0.8 | 0.0 | 6.2 | 3.2 |
| 227.3 | A | 0.0 | 0.9 | 0.5 | 0.0 | 0.6 | 0.2 |
| 239.6 | A | 0.0 | 0.7 | 0.6 | 1.6 | 0.2 | 0.0 |
| 243.2 | A | 0.3 | 1.6 | 0.5 | 0.1 | 0.0 | 2.1 |
| 247.1 | A | 0.4 | 0.6 | 0.4 | 0.5 | 0.6 | 2.4 |
| 255.9 | A | 0.0 | 3.4 | 1.1 | 0.4 | 0.1 | 0.3 |
| 261.4 | A | 0.1 | 0.0 | 0.5 | 3.3 | 2.2 | 0.2 |
| 265.5 | A | 1.0 | 1.2 | 0.0 | 0.1 | 0.6 | 0.7 |
| 270.6 | A | 5.6 | 0.0 | 0.8 | 0.1 | 2.0 | 0.2 |
| 284.6 | A | 0.6 | 4.0 | 0.8 | 0.2 | 0.4 | 0.0 |
| 318.2 | A | 0.4 | 0.2 | 1.7 | 0.0 | 0.3 | 0.1 |
| 326.7 | A | 0.2 | 1.3 | 0.0 | 0.1 | 0.9 | 0.1 |
| 333.0 | A | 2.0 | 7.2 | 0.9 | 0.6 | 1.1 | 0.0 |
| 340.0 | A | 38.2 | 68.8 | 17.6 | 0.0 | 0.0 | 0.1 |
| 341.8 | A | 8.8 | 1.4 | 12.4 | 0.2 | 0.2 | 0.0 |
| 355.5 | A | 21.0 | 15.3 | 11.6 | 0.0 | 1.0 | 0.0 |
| 357.9 | A | 3.8 | 15.1 | 0.0 | 0.0 | 0.0 | 0.5 |
| 367.2 | A | 2.1 | 3.2 | 1.7 | 0.6 | 0.2 | 0.4 |
| 368.8 | A | 1.1 | 0.3 | 0.6 | 0.8 | 1.8 | 0.6 |
| 372.3 | A | 0.3 | 0.2 | 0.1 | 0.7 | 0.0 | 0.3 |
| 378.1 | A | 11.9 | 0.1 | 2.2 | 2.0 | 4.4 | 0.0 |
| 380.8 | A | 9.2 | 29.9 | 3.6 | 0.2 | 0.1 | 0.0 |
| 382.7 | A | 1.5 | 0.7 | 1.6 | 0.0 | 0.1 | 0.2 |
| 385.0 | A | 9.2 | 9.4 | 4.2 | 0.0 | 0.3 | 0.3 |
| 389.5 | A | 13.1 | 3.2 | 38.7 | 0.0 | 1.4 | 1.3 |
| 393.8 | A | 0.9 | 12.3 | 1.5 | 0.0 | 0.6 | 0.2 |
| 400.5 | A | 2.6 | 0.0 | 0.8 | 0.2 | 0.2 | 0.2 |
| 411.7 | A | 0.1 | 0.3 | 4.2 | 1.3 | 0.6 | 0.1 |
| 419.4 | A | 5.4 | 24.2 | 24.0 | 0.1 | 0.0 | 0.3 |
| 425.3 | A | 1.1 | 2.7 | 12.0 | 0.2 | 0.5 | 0.1 |

The polar modes' values are for transverse waves, and a geometry that makes a longitudinal or an oblique wave would shift them.

The Raman tensors are static ones, which hold for a laser well below the crystal's electronic transitions. On its k-mesh, r²SCAN+rVV10 gives a gap of 1.64 eV and a smallest direct gap of 1.65 eV. The r²SCAN run for the field gives a gap of 1.64 eV on its own mesh. The laser's 2.33 eV is above every gap calculated here, so the crystal is likely to absorb the light and scatter it resonantly.

These gaps are only a guide to where absorption starts, since semilocal functionals tend to make gaps too small, a k-mesh can miss the band edges, and excitons are left out. The modes' frequencies and symmetries don't depend on the laser, but the strengths are those of scattering far from resonance, and a spectrum measured with this laser may have different ones.

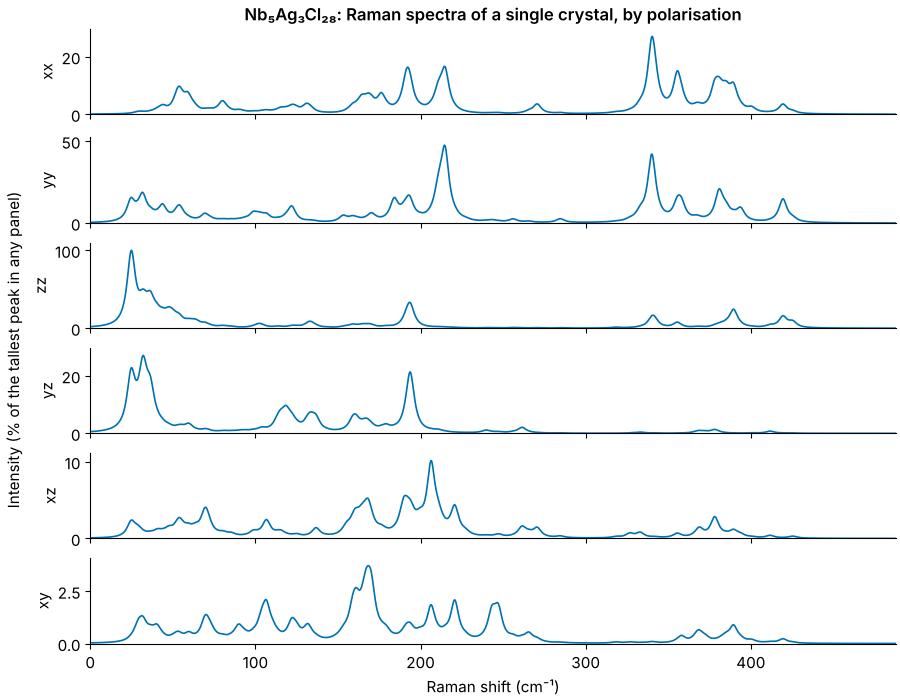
The Raman spectra of a single crystal of polymorph S2 of Nb5Ag3Cl28 at 532 nm and 300 K, with resonance left out. Each panel's two letters are the Cartesian axes along which the incoming and the scattered light are polarised, and each has its own scale. Lines are drawn 6 cm⁻¹ wide.
